# Inelastic neutron scattering: Na5Zn3CuSi3Se3Cl18, polymorph S5

The nominal charges in Na5Zn3CuSi3Se3Cl18 are Na +1, Zn +2, Cu +1, Si +4, Se -2 and Cl -1.

The phonons here are calculated in the learned interatomic potential that was used for the structure search.

A neutron that creates a phonon loses that phonon's energy, so the scattering at each momentum transfer Q maps the spectrum. For one mode of angular frequency ω and eigenvector e, the strength is |Σ b·exp(−Q·U·Q/2)·(Q·e)/√m|²·(n + 1)·ħ/(2ω). Σ runs over the primitive cell's N atoms, b is the natural element's coherent scattering length in pymatgen's table, U the atom's mean square displacement, m its mass and n the mode's occupation. The dynamical matrix is taken at Q with the atoms' positions in its phases, so e already holds the phase factor through which the atoms interfere. S(Q, E) is the sum of the strengths in an energy bin, averaged over the directions of Q, and divided by N and by the bin's width. Modes under 0.1 THz are left out.

## Polymorph S5

The phonons are the learned potential's, from a supercell of 1419 atoms. In each of 40 shells of Q, 0.25 1/Å thick, 100 vectors were drawn at random. The table gives S(Q, E) in thousandths of fm² per meV and atom, averaged over ranges of Q in 1/Å. Empty rows are skipped. Below the optical modes the scattering comes from few of the vectors, and is the least sure. Warming fills the low modes, but its thermal factor also weakens every one-phonon line, so the warm spectrum can lie under the cold one at high energies.

| Energy (meV) | 20 K, Q 0 to 2 | 20 K, Q 2 to 4 | 20 K, Q 4 to 6 | 20 K, Q 6 to 8 | 20 K, Q 8 to 10 | 300 K, Q 2 to 10 |
| --- | --- | --- | --- | --- | --- | --- |
| 0.0 to 2.0 | 7.2 | 138.0 | 249.7 | 337.3 | 468.0 | 710.4 |
| 2.0 to 3.9 | 29.9 | 327.5 | 707.3 | 1220.5 | 1594.6 | 1221.8 |
| 3.9 to 5.9 | 29.2 | 275.4 | 627.5 | 1052.1 | 1440.7 | 813.3 |
| 5.9 to 7.9 | 22.7 | 203.2 | 473.1 | 824.3 | 1119.1 | 515.2 |
| 7.9 to 9.9 | 17.5 | 139.9 | 339.1 | 553.3 | 804.5 | 313.0 |
| 9.9 to 11.8 | 9.7 | 84.5 | 206.4 | 350.2 | 475.6 | 178.4 |
| 11.8 to 13.8 | 7.7 | 62.6 | 144.9 | 244.7 | 338.3 | 113.2 |
| 13.8 to 15.8 | 10.2 | 76.7 | 182.1 | 306.8 | 429.4 | 122.2 |
| 15.8 to 17.7 | 10.7 | 70.6 | 178.4 | 287.5 | 399.4 | 94.4 |
| 17.7 to 19.7 | 5.6 | 34.2 | 78.8 | 137.1 | 186.2 | 46.1 |
| 19.7 to 21.7 | 3.3 | 15.7 | 44.3 | 72.4 | 95.7 | 24.9 |
| 21.7 to 23.7 | 5.4 | 31.9 | 79.4 | 137.8 | 182.0 | 40.3 |
| 23.7 to 25.6 | 6.1 | 40.7 | 91.1 | 168.5 | 213.5 | 38.3 |
| 25.6 to 27.6 | 4.8 | 29.8 | 70.2 | 125.6 | 168.7 | 31.6 |
| 27.6 to 29.6 | 2.0 | 13.7 | 31.5 | 61.2 | 81.2 | 16.6 |
| 29.6 to 31.5 | 0.9 | 4.0 | 12.1 | 21.6 | 29.4 | 6.4 |
| 31.5 to 33.5 | 1.1 | 6.3 | 16.9 | 28.9 | 39.3 | 9.3 |
| 33.5 to 35.5 | 3.0 | 13.9 | 39.9 | 71.6 | 94.5 | 22.1 |
| 35.5 to 37.5 | 4.0 | 18.8 | 52.6 | 89.5 | 121.2 | 26.0 |
| 37.5 to 39.4 | 0.2 | 0.8 | 2.7 | 3.5 | 5.1 | 1.1 |
| 39.4 to 41.4 | 0.5 | 2.3 | 6.3 | 11.4 | 14.2 | 2.6 |
| 41.4 to 43.4 | 0.7 | 2.8 | 8.1 | 13.8 | 18.2 | 2.8 |
| 43.4 to 45.3 | 2.4 | 11.9 | 27.1 | 49.5 | 66.3 | 9.2 |
| 65.1 to 67.0 | 0.5 | 2.1 | 7.2 | 10.0 | 15.6 | 2.3 |
| 67.0 to 69.0 | 0.5 | 2.4 | 7.0 | 9.8 | 14.8 | 1.9 |
| 69.0 to 71.0 | 0.8 | 3.2 | 10.3 | 14.8 | 22.4 | 2.9 |
| 71.0 to 72.9 | 0.3 | 1.1 | 3.9 | 5.1 | 7.0 | 1.1 |
| 72.9 to 74.9 | 0.6 | 2.6 | 9.4 | 12.2 | 19.3 | 2.5 |
| 74.9 to 76.9 | 0.3 | 1.4 | 4.5 | 6.7 | 9.8 | 1.3 |

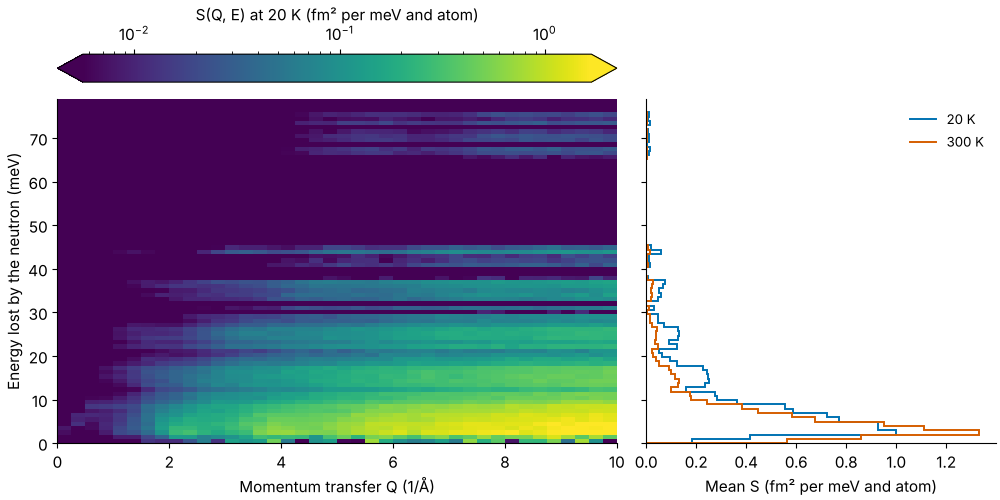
The coherent one-phonon scattering by a powder of S5 at 20 K (left, on a logarithmic scale), and its mean over Q from 2 to 10 1/Å at two temperatures (right). The speckle comes from sampling 100 vectors in each shell of Q.

These are the peaks of the mean spectrum at 20 K. A peak is a bin, 0.99 meV wide, that stands over three combined standard errors above the dip between it and any higher one. The search starts after the first bin that lies wholly above 0.1 THz, and at most the ten highest are listed.

| Energy (meV) | THz | S (fm² per meV and atom) | Standard error of S over ten batches of directions |
| --- | --- | --- | --- |
| 2.5 | 0.60 | 0.9978 | ±0.0227 |
| 14.3 | 3.46 | 0.2501 | ±0.0033 |
| 22.2 | 5.36 | 0.1247 | ±0.0011 |
| 25.1 | 6.08 | 0.1291 | ±0.0021 |
| 31.1 | 7.51 | 0.0300 | ±0.0007 |
| 34.0 | 8.22 | 0.0589 | ±0.0008 |
| 37.0 | 8.94 | 0.0748 | ±0.0010 |
| 40.9 | 9.89 | 0.0171 | ±0.0007 |
| 43.9 | 10.61 | 0.0581 | ±0.0005 |
| 67.5 | 16.33 | 0.0149 | ±0.0002 |

## Limits

As a test, six supercells were drawn from the harmonic phonons' own distribution of displacements, with zero-point motion. This is the rms force that the harmonic constants miss in them, as a share of the whole, at the first of 100, 300 and 600 K where it passes 40%. The test's supercell is smaller than the phonons', and has harmonic constants of its own. A large share need not shift an element's mean frequency much.

| T (K) | All atoms of S5 | Na | Si | Cl | Cu | Zn | Se |
| --- | --- | --- | --- | --- | --- | --- | --- |
| 300 | 45% | 52% | 32% | 54% | 38% | 34% | 38% |

The bars cover the sampling alone. Incoherent scattering, absorption, scattering by several phonons and the modes' widths are left out, as is which Q and E an instrument can reach. In S5 45% of the rms force at 300 K isn't harmonic, so its values at that temperature and above are rough. No separate long-range electric term is added to the phonons, so the splitting of longitudinal from transverse optical modes is missing at Γ and rough near it.
